# Local structure and the atoms' vibrations: Fr5Hg, polymorph S147

Fr5Hg is treated as an alloy, with no charges.

The potential here is PET-MAD (pet-mad-s v1.6.0), an open one that learned r²SCAN and covers these elements. It has no spin–orbit coupling, and no bar covers that. Fr is given a mass of 223.02, and the heat and damage of radioactive decay are left out.

Total scattering and X-ray absorption fine structure see distances between atoms, blurred by vibration. Neighbours tend to move together, so the blur is less than their separate motions would give. For two atoms joined by the unit vector d, the mean square relative displacement is σ² = d·U₁·d + d·U₂·d − 2⟨(d·u₁)(d·u₂)⟩, where U is an atom's own mean square displacement and the last term is summed over all the phonons with their phases.

## Polymorph S147

The phonons are PET-MAD's, from a supercell of 144 atoms and a mesh of 24×24×2 wave vectors. Distances are those of its static structure, with no thermal expansion.

### Near contacts

Each row is a set of contacts that symmetry makes equal, in the first shell of its two elements. Two elements are listed if their shortest distance is within 1.25 times the larger of their nearest-neighbour distances. A shell ends at the widest gap in their distances that begins within 1.35 times the shortest. σ² is in Å². The last column is the share of the two atoms' separate motion at 300 K that their moving together removes.

| Pair | Length (Å) | In the primitive cell | σ² at 20 K | σ² at 100 K | σ² at 200 K | σ² at 300 K | σ² at 450 K | σ² at 600 K | Correlation |
| --- | --- | --- | --- | --- | --- | --- | --- | --- | --- |
| Hg–Hg | 3.106 | 1 | 0.0049 | 0.0162 | 0.0319 | 0.0477 | 0.0714 | 0.0951 | 47% |
| Hg–Hg | 3.179 | 1 | 0.0068 | 0.0254 | 0.0501 | 0.0750 | 0.1124 | 0.1498 | 31% |
| Hg–Hg | 3.202 | 1 | 0.0076 | 0.0295 | 0.0584 | 0.0874 | 0.1310 | 0.1746 | 24% |
| Fr–Hg | 3.864 | 1 | 0.0045 | 0.0145 | 0.0285 | 0.0426 | 0.0638 | 0.0850 | 53% |
| Fr–Hg | 3.872 | 1 | 0.0047 | 0.0154 | 0.0302 | 0.0451 | 0.0675 | 0.0900 | 51% |
| Fr–Hg | 3.877 | 1 | 0.0046 | 0.0152 | 0.0298 | 0.0446 | 0.0668 | 0.0890 | 51% |
| Fr–Hg | 3.898 | 1 | 0.0048 | 0.0163 | 0.0320 | 0.0479 | 0.0717 | 0.0956 | 52% |
| Fr–Hg | 3.899 | 1 | 0.0050 | 0.0169 | 0.0332 | 0.0496 | 0.0743 | 0.0990 | 52% |
| Fr–Hg | 3.914 | 1 | 0.0050 | 0.0172 | 0.0338 | 0.0505 | 0.0756 | 0.1008 | 52% |
| Fr–Hg | 3.921 | 1 | 0.0052 | 0.0181 | 0.0357 | 0.0533 | 0.0799 | 0.1065 | 51% |
| Fr–Hg | 3.929 | 1 | 0.0051 | 0.0177 | 0.0348 | 0.0520 | 0.0779 | 0.1038 | 50% |
| Fr–Hg | 3.932 | 1 | 0.0052 | 0.0181 | 0.0357 | 0.0534 | 0.0800 | 0.1066 | 51% |
| Fr–Hg | 3.936 | 1 | 0.0053 | 0.0186 | 0.0366 | 0.0547 | 0.0820 | 0.1093 | 51% |
| Fr–Hg | 3.944 | 1 | 0.0053 | 0.0185 | 0.0363 | 0.0543 | 0.0814 | 0.1085 | 50% |
| Fr–Hg | 3.946 | 1 | 0.0053 | 0.0185 | 0.0364 | 0.0544 | 0.0816 | 0.1087 | 50% |
| Fr–Fr | 4.603 | 1 | 0.0046 | 0.0157 | 0.0309 | 0.0461 | 0.0691 | 0.0921 | 31% |

Where a shell is narrow, a measurement sees its thermal σ² and the static variance of its lengths added together. By kind, and split at any gap of over 0.2 Å, these are:

| Pair | Contacts in the primitive cell | Mean length (Å) | Static variance (Å²) | Thermal σ² at 20 K (Å²) | At 300 K | Range of lengths (Å) | Range of σ² at 300 K |
| --- | --- | --- | --- | --- | --- | --- | --- |
| Hg–Hg | 3 | 3.162 | 0.0017 | 0.0065 | 0.0700 | 3.106 to 3.202 | 0.0477 to 0.0874 |
| Fr–Hg | 12 | 3.911 | 0.0008 | 0.0050 | 0.0502 | 3.864 to 3.946 | 0.0426 to 0.0547 |
| Fr–Fr | 1 | 4.603 | 0.0000 | 0.0046 | 0.0461 | 4.603 to 4.603 | 0.0461 to 0.0461 |

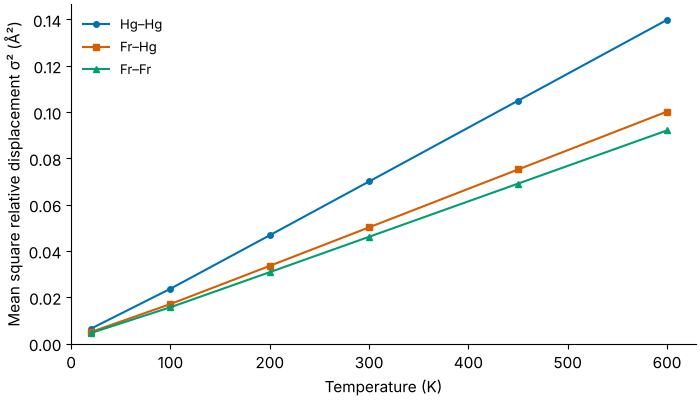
The mean σ² of each kind of near contact in S147. A stiff bond has a small value that rises slowly.

### Pair distribution

Every pair within 13.5 Å adds a Gaussian of variance σ² at its distance. With ρᵢⱼ(r) the pairs of two elements per Å and per atom, each counted from both of its atoms, ρ the atoms per Å³ and w an element's weight, G(r) = Σ wᵢ·wⱼ·ρᵢⱼ(r)/(⟨w⟩²·r) − 4πr·ρ. Here ρ = 1/105.789. For X-rays w is taken as the atomic number. At 300 K, in 1/Å²:

| r (Å) | X-rays |
| --- | --- |
| 1.20 | −0.14 |
| 1.30 | −0.15 |
| 1.40 | −0.17 |
| 1.50 | −0.18 |
| 1.60 | −0.19 |
| 1.70 | −0.20 |
| 1.80 | −0.21 |
| 1.90 | −0.23 |
| 2.00 | −0.24 |
| 2.10 | −0.25 |
| 2.20 | −0.26 |
| 2.30 | −0.27 |
| 2.40 | −0.28 |
| 2.50 | −0.29 |
| 2.60 | −0.28 |
| 2.70 | −0.27 |
| 2.80 | −0.24 |
| 2.90 | −0.20 |
| 3.00 | −0.17 |
| 3.10 | −0.16 |
| 3.20 | −0.17 |
| 3.30 | −0.20 |
| 3.40 | −0.21 |
| 3.50 | −0.16 |
| 3.60 | −0.02 |
| 3.70 | 0.17 |
| 3.80 | 0.35 |
| 3.90 | 0.40 |
| 4.00 | 0.30 |
| 4.10 | 0.10 |
| 4.20 | −0.12 |
| 4.30 | −0.27 |
| 4.40 | −0.34 |
| 4.50 | −0.35 |
| 4.60 | −0.33 |
| 4.70 | −0.29 |
| 4.80 | −0.23 |
| 4.90 | −0.14 |
| 5.00 | 0.00 |
| 5.10 | 0.18 |
| 5.20 | 0.40 |
| 5.30 | 0.67 |
| 5.40 | 0.93 |
| 5.50 | 1.11 |
| 5.60 | 1.14 |
| 5.70 | 1.03 |
| 5.80 | 0.81 |
| 5.90 | 0.57 |
| 6.00 | 0.36 |
| 6.10 | 0.26 |
| 6.20 | 0.27 |
| 6.30 | 0.25 |
| 6.40 | 0.11 |
| 6.50 | −0.07 |
| 6.60 | −0.18 |
| 6.70 | −0.21 |
| 6.80 | −0.20 |
| 6.90 | −0.18 |
| 7.00 | −0.18 |
| 7.10 | −0.21 |
| 7.20 | −0.25 |
| 7.30 | −0.31 |
| 7.40 | −0.37 |
| 7.50 | −0.42 |
| 7.60 | −0.45 |
| 7.70 | −0.46 |
| 7.80 | −0.44 |
| 7.90 | −0.41 |
| 8.00 | −0.35 |

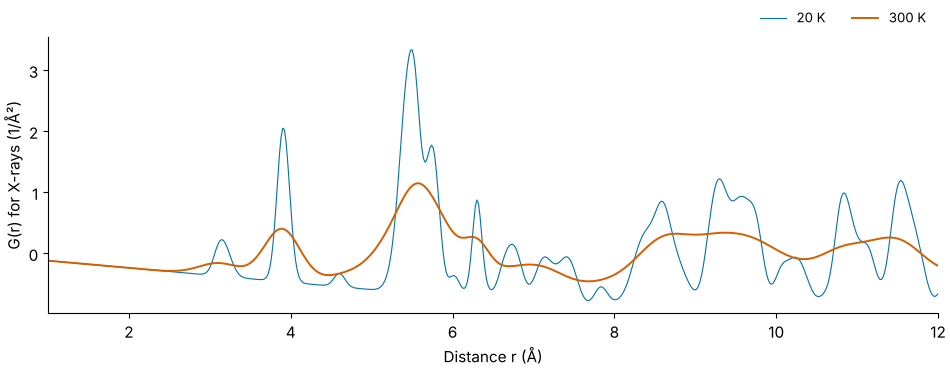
The reduced pair distribution function of S147 at 20 and 300 K, weighted for X-rays. The peaks' widths come from harmonic vibration alone, with no instrument's blur.

### Kinetic energies and isotopes

An atom's kinetic energy K is half of its share of every mode's energy, and its mean force constant is its mass times its mean square angular frequency. K exceeds the classical 3kT/2 by an amount that, when hot, goes as the force constant over the mass, so among one element's sites the stiffest draws the heavy isotopes most. Modes too soft to count elsewhere are given their classical energy here. For a nominal isotope one unit heavier than the element's mean mass m, whether or not it has one, ln β = (K/kT − 3/2)/(m + 1), to first order in the mass. For the first site below at 300 K that is (38.875/25.852 − 1.5)/(200.59 + 1) = 0.02×10⁻³. Between two phases at equilibrium the difference of their 1000 ln β is the vibrational part of the fractionation, per thousand. In the heaviest elements the nucleus's size matters more.

| Element | Atoms | Nearest neighbour (Å) | K at 20 K (meV) | K at 300 K | K at 600 K | Force constant (N/m) | 1000 ln β at 300 K | At 600 K |
| --- | --- | --- | --- | --- | --- | --- | --- | --- |
| Hg | 1 | 3.106 | 3.876 | 38.875 | 77.605 | 15 | 0.02 | 0.00 |
| Hg | 1 | 3.106 | 3.874 | 38.875 | 77.605 | 15 | 0.02 | 0.00 |
| Fr | 1 | 5.422 | 3.786 | 38.878 | 77.606 | 18 | 0.02 | 0.00 |
| Fr | 1 | 5.422 | 3.780 | 38.877 | 77.606 | 18 | 0.02 | 0.00 |
| Fr | 1 | 5.422 | 3.787 | 38.878 | 77.606 | 18 | 0.02 | 0.00 |
| Fr | 1 | 5.422 | 3.787 | 38.878 | 77.606 | 18 | 0.02 | 0.00 |
| Fr | 1 | 5.422 | 3.876 | 38.882 | 77.608 | 18 | 0.02 | 0.00 |
| Fr | 1 | 5.422 | 3.791 | 38.878 | 77.606 | 18 | 0.02 | 0.00 |
| Fr | 1 | 3.864 | 4.149 | 38.902 | 77.618 | 22 | 0.02 | 0.01 |
| Fr | 1 | 3.872 | 4.018 | 38.890 | 77.612 | 20 | 0.02 | 0.00 |
| Fr | 1 | 5.422 | 3.730 | 38.872 | 77.603 | 17 | 0.02 | 0.00 |
| Fr | 1 | 5.422 | 3.768 | 38.872 | 77.603 | 17 | 0.02 | 0.00 |

## Limits

As a test, six supercells were drawn from the harmonic phonons' own distribution of displacements, with zero-point motion. This is the rms force that the harmonic constants miss in them, as a share of the whole, at the first of 100, 300 and 600 K where it passes 40%. A large share need not shift an element's mean frequency much.

| T (K) | All atoms of S147 | Hg | Fr |
| --- | --- | --- | --- |
| 100 | 61% | 50% | 67% |

The motion is harmonic, so the peaks are symmetric. These values have no error bar of their own. For these phonons DFT's structure of S147 was relaxed afresh in PET-MAD, which changed it by 13.4% in volume and up to 0.68 Å in an atom's place. The phonons are those of the result, which can differ from the search's structure too. In S147 61% of the rms force at 100 K isn't harmonic, so its values at that temperature and above are rough. The list of Fr–Fr contacts stops at a gap after 4.603 Å. The next, at 5.422 Å, is still a close one, so the count doesn't give the coordination number. No neutron scattering length is tabulated for Fr in pymatgen, so no G(r) is given for neutrons.
